# The statistical mechanics of K12Mg4Zn3Sn5F36

The nominal charges in K12Mg4Zn3Sn5F36 are K +1, Mg +2, Zn +2, Sn +2 and F -1. This works out the orderings within each of its polymorphs, which polymorph is lowest at each temperature, and whether it would split into other compounds. These energies come from a learned interatomic potential, not from DFT, and are for static structures at zero pressure. Heights are in meV per atom above the lowest state that the search found. A structure is given by its space group, its conventional cell in Å and degrees, and one atom of each site, with its Wyckoff position and fractional coordinates. Wave vectors and meshes refer to the primitive cell that was calculated, which isn't always the one printed. An atom's neighbours are those within 1.2 times the distance of its nearest, with each distance scaled by the two atoms' covalent radii, and any within the sum of those radii.

## Exchanges

The energy in eV to exchange two atoms and relax, from the cheapest to the dearest exchange tried:
In S1, in a cell of 60 atoms: Mg with K, 2.23 to 3.03; Mg with Zn, 0.01 to 0.04; Mg with Sn, 0.70 to 2.41; K with Zn, 1.96 to 2.53; K with Sn, 0.32 to 1.54; Zn with Sn, 0.84 to 4.27.
In S9, in a cell of 60 atoms: Mg with K, 1.82 to 2.96; Mg with Zn, 0.03 to 0.06; Mg with Sn, 0.62 to 1.91; K with Zn, 1.38 to 2.56; K with Sn, 0.64 to 1.53; Zn with Sn, 0.82 to 4.04.
In S14, in a cell of 60 atoms: Mg with K, 1.84 to 2.81; Mg with Zn, 0.02 to 0.09; Mg with Sn, 0.65 to 2.33; K with Zn, 1.64 to 2.37; K with Sn, 0.33 to 1.38; Zn with Sn, 1.01 to 1.84.

## Framework F1

Framework F1 was taken from state S1. In its cell of 60 atoms, Mg, Zn and Sn share sites, which gives 27720 arrangements. With the shared sites taken as alike it has space group P1, and 1 symmetry operations map the cell on itself. 1380 distinct ones were relaxed. A lattice cluster expansion proposed most of them, by importance sampling, but every energy is the potential's own. In 486 the atoms left the framework as they relaxed.

At 300 K, kT = 0.02585 eV. For F1, the 10 largest terms g exp(−ΔE/kT), with ΔE in eV for the cell of 60 atoms above its lowest ordering, and g the number of arrangements that an ordering stands for:
1 × exp(−0.0000/0.02585) = 1
1 × exp(−0.0032/0.02585) = 0.8822
1 × exp(−0.0065/0.02585) = 0.7783
1 × exp(−0.0084/0.02585) = 0.7226
1 × exp(−0.0094/0.02585) = 0.6962
1 × exp(−0.0131/0.02585) = 0.6015
1 × exp(−0.0134/0.02585) = 0.5946
1 × exp(−0.0214/0.02585) = 0.4367
1 × exp(−0.0227/0.02585) = 0.4149
1 × exp(−0.0235/0.02585) = 0.4035
The other 1370 orderings add 1.729.
Z = 8.26, so F = −kT ln Z = -0.0546 eV for the cell, or -0.91 meV/atom. The mean ΔE is 0.0205 eV, so S = ln Z + ⟨ΔE⟩/kT = 2.111 + 0.793 = 2.904 k for the cell, against ln 27720 = 10.230 k for a random arrangement.

At 900 K, kT = 0.07756 eV. For F1, the 10 largest terms g exp(−ΔE/kT), with ΔE in eV for the cell of 60 atoms above its lowest ordering, and g the number of arrangements that an ordering stands for:
1 × exp(−0.0000/0.07756) = 1
1 × exp(−0.0032/0.07756) = 0.9591
1 × exp(−0.0065/0.07756) = 0.9198
1 × exp(−0.0084/0.07756) = 0.8974
1 × exp(−0.0094/0.07756) = 0.8863
1 × exp(−0.0131/0.07756) = 0.8441
1 × exp(−0.0134/0.07756) = 0.8409
1 × exp(−0.0214/0.07756) = 0.7587
1 × exp(−0.0227/0.07756) = 0.7459
1 × exp(−0.0235/0.07756) = 0.739
The other 1370 orderings add 9.408.
Z = 18, so F = −kT ln Z = -0.2242 eV for the cell, or -3.74 meV/atom. The mean ΔE is 0.0441 eV, so S = ln Z + ⟨ΔE⟩/kT = 2.890 + 0.568 = 3.459 k for the cell, against ln 27720 = 10.230 k for a random arrangement.

For F1 against temperature: the mean energy and the free energy of the arrangements (meV/atom above the lowest state, without vibrations), their entropy and heat capacity (k per atom), the lowest ordering's share, and the Warren–Cowley parameters of nearest shared sites (Mg-Zn, Mg-Sn, Zn-Sn), which are negative where unlike neighbours are commoner than by chance. Where the atoms' sizes differ much, that shell can miss the longer bonds, and since the parameters are normalised by the overall composition they can then pass their usual bounds. An ordering's symmetry copies count as arrangements here. A random arrangement's entropy is 0.171 k per atom.
100 K: E +0.1, F -0.2, S 0.034, C 0.011, lowest 28%, α 1.00 0.02 0.39
200 K: E +0.2, F -0.5, S 0.043, C 0.014, lowest 17%, α 1.00 -0.05 0.48
300 K: E +0.3, F -0.9, S 0.048, C 0.013, lowest 12%, α 1.00 -0.04 0.47
450 K: E +0.5, F -1.6, S 0.053, C 0.010, lowest 8.8%, α 1.00 -0.01 0.42
600 K: E +0.6, F -2.3, S 0.055, C 0.007, lowest 7.2%, α 1.00 0.02 0.38
750 K: E +0.7, F -3.0, S 0.057, C 0.005, lowest 6.2%, α 1.00 0.05 0.35
900 K: E +0.7, F -3.7, S 0.058, C 0.005, lowest 5.6%, α 1.00 0.07 0.33
1050 K: E +0.8, F -4.5, S 0.058, C 0.005, lowest 5.1%, α 1.00 0.08 0.31
1200 K: E +0.9, F -5.2, S 0.059, C 0.007, lowest 4.8%, α 1.00 0.09 0.30
1500 K: E +1.1, F -6.8, S 0.061, C 0.011, lowest 4.3%, α 1.00 0.12 0.28; 1.1% rests on samples worth 10 independent ones
1800 K: E +1.5, F -8.4, S 0.064, C 0.018, lowest 3.9%, α 1.00 0.13 0.27; 2.6% rests on samples worth 17 independent ones

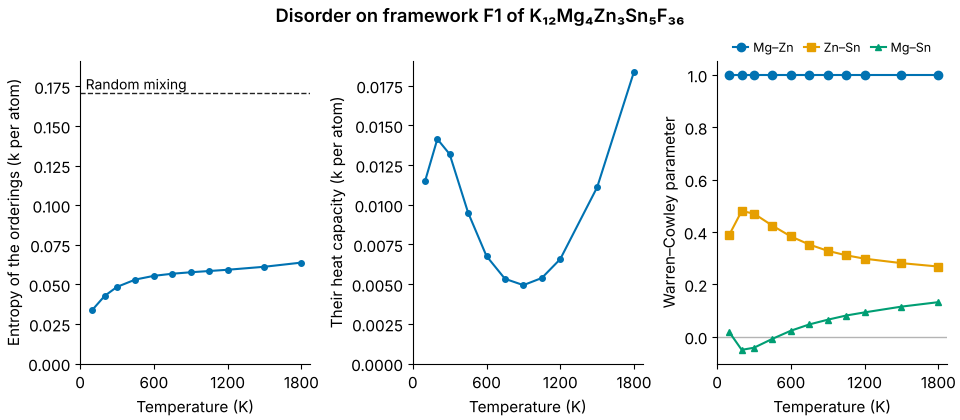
The orderings of framework F1 in equilibrium, without vibrations. Their entropy is 0.048 k per atom at 300 K and 0.058 at 900 K, against 0.171 for random mixing. A negative Warren–Cowley parameter means that unlike neighbours are commoner than by chance.

The lowest ordering of F1:
P1; a 8.005, b 8.061, c 14.933, α 86.2, β 74.7, γ 89.0
K 0.546 0.283 0.964
K 0.996 0.755 0.943
K 0.548 0.738 0.947
K 0.153 0.789 0.664
K 0.125 0.621 0.195
K 0.297 0.327 0.400
K 0.781 0.826 0.401
K 0.303 0.818 0.396
K 0.663 0.790 0.665
K 0.147 0.290 0.664
K 0.668 0.295 0.662
K 0.792 0.319 0.386
Mg 0.476 0.556 0.529
Mg 0.835 0.026 0.805
Mg 0.977 0.056 0.526
Mg 0.343 0.524 0.799
Zn 0.845 0.517 0.803
Zn 0.474 0.058 0.529
Zn 0.978 0.560 0.521
Sn 0.325 0.034 0.831
Sn 0.030 0.319 0.996
Sn 0.602 0.556 0.182
Sn 0.162 0.095 0.216
Sn 0.750 0.982 0.143
F 0.746 0.006 0.940
F 0.900 0.538 0.663
F 0.203 0.229 0.082
F 0.389 0.022 0.684
F 0.339 0.761 0.818
F 0.838 0.270 0.799
F 0.832 0.772 0.804
F 0.352 0.288 0.779
F 0.079 0.009 0.800
F 0.602 0.025 0.789
F 0.101 0.532 0.793
F 0.581 0.516 0.817
F 0.536 0.559 0.395
F 0.809 0.493 0.941
F 0.773 0.790 0.236
F 0.968 0.500 0.086
F 0.243 0.473 0.936
F 0.046 0.060 0.386
F 0.700 0.751 0.082
F 0.170 0.325 0.258
F 0.903 0.130 0.230
F 0.458 0.516 0.089
F 0.001 0.925 0.085
F 0.414 0.725 0.228
F 0.911 0.042 0.664
F 0.538 0.081 0.392
F 0.422 0.560 0.665
F 0.044 0.594 0.384
F 0.979 0.304 0.520
F 0.475 0.807 0.529
F 0.468 0.306 0.541
F 0.974 0.811 0.530
F 0.724 0.555 0.525
F 0.226 0.556 0.532
F 0.725 0.059 0.531
F 0.221 0.057 0.531
K has 6 to 12 F at 2.51–3.14 Å (uncounted ones from 3.15); Mg has 6 F at 1.93–2.04 Å; Zn has 6 F at 1.97–2.23 Å; Sn has 3 to 5 F at 2.00–2.39 Å (uncounted ones from 2.46).
Volume 15.46 Å³/atom. Energy 0.0 meV/atom.

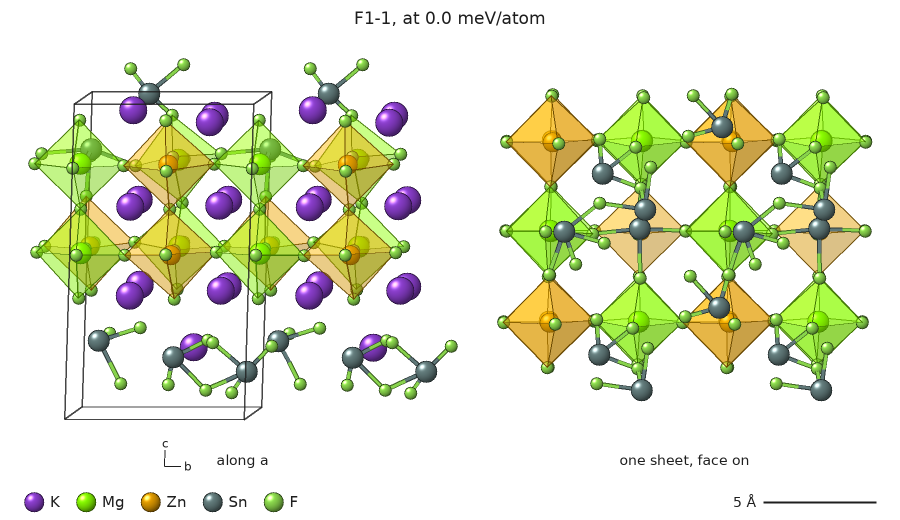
F1-1, at 0.0 meV/atom, seen along a (left) and as one sheet, face on (right), with its conventional cell outlined. Polyhedra are drawn round Mg and Zn, and the bonds of K are left out.

The special quasirandom structure of F1, relaxed:
P1; a 8.088, b 8.303, c 15.181, α 88.0, β 75.8, γ 89.7
K 0.457 0.250 0.997
K 0.071 0.895 0.990
K 0.565 0.727 0.965
K 0.148 0.772 0.678
K 0.204 0.560 0.176
K 0.328 0.234 0.363
K 0.818 0.907 0.369
K 0.353 0.808 0.323
K 0.687 0.759 0.659
K 0.154 0.264 0.661
K 0.695 0.275 0.646
K 0.773 0.460 0.310
Mg 0.465 0.021 0.536
Mg 0.367 0.050 0.800
Mg 0.966 0.372 0.029
Mg 0.043 0.158 0.222
Zn 0.972 0.016 0.545
Zn 0.846 0.494 0.812
Zn 0.618 0.616 0.155
Sn 0.468 0.538 0.512
Sn 0.827 0.013 0.830
Sn 0.336 0.529 0.824
Sn 0.039 0.542 0.458
Sn 0.709 0.003 0.155
F 0.870 0.162 0.029
F 0.863 0.518 0.682
F 0.117 0.276 0.107
F 0.395 0.035 0.671
F 0.371 0.986 0.922
F 0.863 0.253 0.784
F 0.820 0.740 0.811
F 0.353 0.284 0.803
F 0.132 0.983 0.815
F 0.611 0.018 0.770
F 0.112 0.495 0.780
F 0.581 0.462 0.860
F 0.481 0.509 0.268
F 0.863 0.473 0.940
F 0.692 0.782 0.241
F 0.849 0.502 0.129
F 0.198 0.457 0.957
F 0.146 0.023 0.295
F 0.767 0.812 0.062
F 0.081 0.339 0.290
F 0.800 0.166 0.265
F 0.515 0.488 0.077
F 0.968 0.970 0.157
F 0.438 0.781 0.147
F 0.925 0.995 0.685
F 0.509 0.999 0.407
F 0.487 0.506 0.644
F 0.012 0.663 0.338
F 0.992 0.242 0.522
F 0.466 0.783 0.559
F 0.454 0.261 0.529
F 0.976 0.785 0.513
F 0.782 0.519 0.493
F 0.216 0.537 0.580
F 0.725 0.016 0.540
F 0.215 0.005 0.540
K has 5 to 9 F at 2.46–3.01 Å (uncounted ones from 3.09); Mg has 5 or 6 F at 1.88–2.12 Å; Zn has 5 or 6 F at 1.90–2.26 Å; Sn has 3 to 5 F at 2.03–2.44 Å (uncounted ones from 2.49).
Volume 16.47 Å³/atom. Energy +79.5 meV/atom.

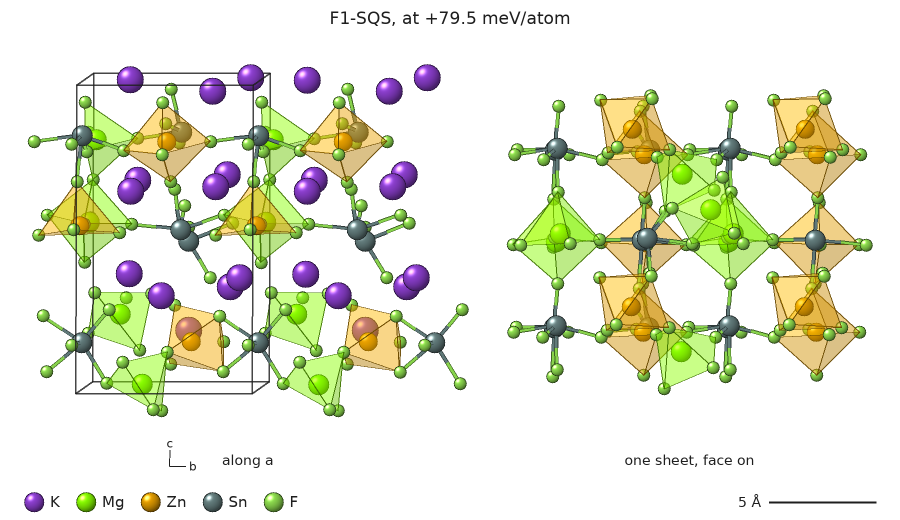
F1-SQS, at +79.5 meV/atom, seen along a (left) and as one sheet, face on (right), with its conventional cell outlined. Polyhedra are drawn round Mg and Zn, and the bonds of K are left out.

## Framework F2

Framework F2 was taken from state S9. In its cell of 60 atoms, Mg, Zn and Sn share sites, which gives 27720 arrangements. With the shared sites taken as alike it has space group P1, and 1 symmetry operations map the cell on itself. 687 distinct ones were relaxed. A lattice cluster expansion proposed most of them, by importance sampling, but every energy is the potential's own. In 80 the atoms left the framework as they relaxed.

At 300 K, kT = 0.02585 eV. For F2, the 10 largest terms g exp(−ΔE/kT), with ΔE in eV for the cell of 60 atoms above its lowest ordering, and g the number of arrangements that an ordering stands for:
1 × exp(−0.0000/0.02585) = 1
1 × exp(−0.0220/0.02585) = 0.4267
1 × exp(−0.0276/0.02585) = 0.3438
1 × exp(−0.0295/0.02585) = 0.3192
1 × exp(−0.0316/0.02585) = 0.2943
1 × exp(−0.0325/0.02585) = 0.2849
1 × exp(−0.0346/0.02585) = 0.2627
1 × exp(−0.0536/0.02585) = 0.1259
1 × exp(−0.0541/0.02585) = 0.1233
1 × exp(−0.0568/0.02585) = 0.111
The other 677 orderings add 1.012.
Z = 4.303, so F = −kT ln Z = -0.0377 eV for the cell, or -0.63 meV/atom. The mean ΔE is 0.0351 eV, so S = ln Z + ⟨ΔE⟩/kT = 1.459 + 1.359 = 2.818 k for the cell, against ln 27720 = 10.230 k for a random arrangement.

At 900 K, kT = 0.07756 eV. For F2, the 10 largest terms g exp(−ΔE/kT), with ΔE in eV for the cell of 60 atoms above its lowest ordering, and g the number of arrangements that an ordering stands for:
1 × exp(−0.0000/0.07756) = 1
1 × exp(−0.0220/0.07756) = 0.7528
1 × exp(−0.0276/0.07756) = 0.7006
1 × exp(−0.0295/0.07756) = 0.6834
1 × exp(−0.0316/0.07756) = 0.6652
1 × exp(−0.0325/0.07756) = 0.658
1 × exp(−0.0346/0.07756) = 0.6404
1 × exp(−0.0536/0.07756) = 0.5011
1 × exp(−0.0541/0.07756) = 0.4977
1 × exp(−0.0568/0.07756) = 0.4806
The other 677 orderings add 8.661.
Z = 15.24, so F = −kT ln Z = -0.2113 eV for the cell, or -3.52 meV/atom. The mean ΔE is 0.0741 eV, so S = ln Z + ⟨ΔE⟩/kT = 2.724 + 0.956 = 3.680 k for the cell, against ln 27720 = 10.230 k for a random arrangement.

For F2 against temperature: the mean energy and the free energy of the arrangements (meV/atom above the lowest state, without vibrations), their entropy and heat capacity (k per atom), the lowest ordering's share, and the Warren–Cowley parameters of nearest shared sites (Mg-Zn, Mg-Sn, Zn-Sn), which are negative where unlike neighbours are commoner than by chance. Where the atoms' sizes differ much, that shell can miss the longer bonds, and since the parameters are normalised by the overall composition they can then pass their usual bounds. An ordering's symmetry copies count as arrangements here. A random arrangement's entropy is 0.171 k per atom.
100 K: E +0.6, F +0.4, S 0.014, C 0.031, lowest 81%, α -0.48 0.43 0.65
200 K: E +0.8, F +0.2, S 0.037, C 0.029, lowest 40%, α -0.69 0.41 0.68
300 K: E +1.0, F -0.2, S 0.047, C 0.020, lowest 23%, α -0.77 0.42 0.66
450 K: E +1.2, F -0.8, S 0.053, C 0.012, lowest 14%, α -0.81 0.45 0.63
600 K: E +1.4, F -1.5, S 0.057, C 0.011, lowest 10%, α -0.82 0.46 0.61
750 K: E +1.5, F -2.3, S 0.059, C 0.012, lowest 7.8%, α -0.83 0.47 0.59; 1.6% rests on samples worth 10 independent ones
900 K: E +1.7, F -3.1, S 0.061, C 0.013, lowest 6.6%, α -0.82 0.47 0.57; 3.2% rests on samples worth 11 independent ones
1050 K: E +1.9, F -3.9, S 0.064, C 0.015, lowest 5.7%, α -0.82 0.48 0.55; 5.3% rests on samples worth 12 independent ones
1200 K: E +2.1, F -4.7, S 0.066, C 0.017, lowest 5.0%, α -0.81 0.48 0.54; 7.8% rests on samples worth 14 independent ones
1500 K: E +2.6, F -6.5, S 0.070, C 0.022, lowest 4.0%, α -0.79 0.47 0.51; 13% rests on samples worth 16 independent ones
1800 K: E +3.2, F -8.3, S 0.074, C 0.028, lowest 3.3%, α -0.77 0.46 0.48; 19% rests on samples worth 20 independent ones

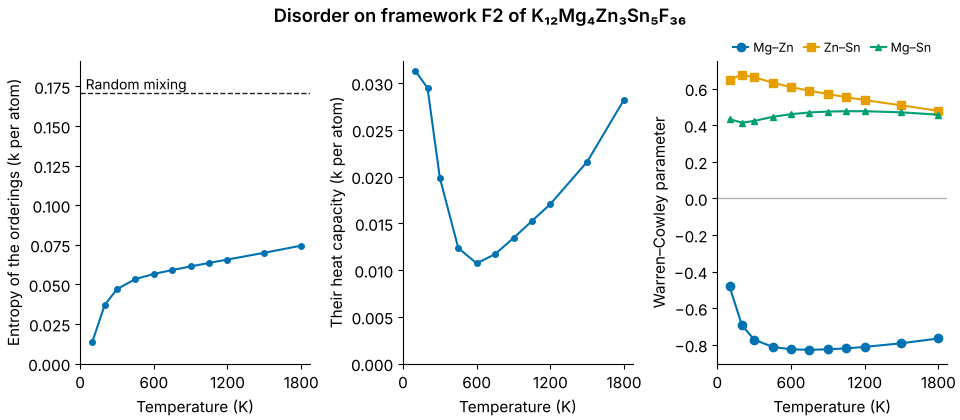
The orderings of framework F2 in equilibrium, without vibrations. Their entropy is 0.047 k per atom at 300 K and 0.061 at 900 K, against 0.171 for random mixing. A negative Warren–Cowley parameter means that unlike neighbours are commoner than by chance.

The lowest ordering of F2:
P1; a 8.107, b 9.861, c 12.728, α 81.1, β 81.4, γ 65.7
K 0.433 0.389 0.890
K 0.110 0.233 0.467
K 0.929 0.389 0.883
K 0.605 0.239 0.465
K 0.383 0.618 0.605
K 0.726 0.766 0.031
K 0.879 0.625 0.607
K 0.197 0.762 0.029
K 0.781 0.965 0.283
K 0.158 0.001 0.745
K 0.295 0.941 0.311
K 0.659 0.003 0.746
Mg 0.826 0.070 0.958
Mg 0.768 0.313 0.680
Mg 0.045 0.695 0.818
Mg 0.547 0.689 0.819
Zn 0.267 0.316 0.679
Zn 0.991 0.935 0.534
Zn 0.494 0.931 0.537
Sn 0.625 0.417 0.138
Sn 0.319 0.061 0.993
Sn 0.099 0.435 0.153
Sn 0.197 0.582 0.355
Sn 0.729 0.580 0.357
F 0.471 0.550 0.379
F 0.464 0.059 0.406
F 0.231 0.433 0.536
F 0.364 0.439 0.106
F 0.580 0.080 0.952
F 0.574 0.735 0.463
F 0.438 0.881 0.887
F 0.624 0.757 0.241
F 0.616 0.255 0.251
F 0.788 0.201 0.822
F 0.569 0.579 0.964
F 0.723 0.263 0.030
F 0.932 0.890 0.876
F 0.060 0.594 0.964
F 0.864 0.935 0.085
F 0.795 0.692 0.818
F 0.517 0.316 0.681
F 0.166 0.303 0.029
F 0.382 0.119 0.622
F 0.067 0.075 0.946
F 0.296 0.692 0.820
F 0.753 0.429 0.540
F 0.522 0.804 0.678
F 0.156 0.500 0.756
F 0.875 0.123 0.615
F 0.028 0.800 0.673
F 0.295 0.188 0.843
F 0.746 0.924 0.543
F 0.899 0.696 0.383
F 0.658 0.502 0.751
F 0.187 0.241 0.245
F 0.019 0.309 0.685
F 0.237 0.941 0.541
F 0.194 0.753 0.238
F 0.957 0.061 0.400
F 0.147 0.738 0.459
K has 6 to 12 F at 2.54–3.11 Å (uncounted ones from 3.16); Mg has 6 F at 1.91–2.04 Å; Zn has 6 F at 1.92–2.26 Å; Sn has 3 to 5 F at 2.00–2.27 Å.
Volume 15.21 Å³/atom. Energy +0.5 meV/atom.

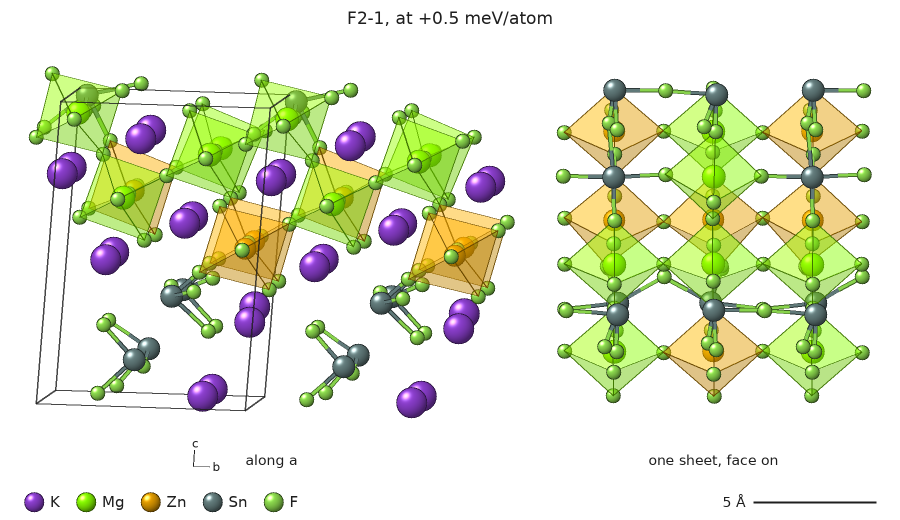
F2-1, at +0.5 meV/atom, seen along a (left) and as one sheet, face on (right), with its conventional cell outlined. Polyhedra are drawn round Mg and Zn, and the bonds of K are left out.

The special quasirandom structure of F2, relaxed:
P1; a 8.154, b 9.836, c 12.929, α 88.9, β 79.9, γ 65.5
K 0.210 0.370 0.109
K 0.646 0.228 0.542
K 0.681 0.377 0.100
K 0.125 0.240 0.541
K 0.020 0.599 0.400
K 0.499 0.782 0.962
K 0.485 0.597 0.399
K 0.058 0.792 0.954
K 0.237 0.980 0.720
K 0.848 0.019 0.255
K 0.749 0.939 0.735
K 0.314 0.013 0.260
Mg 0.105 0.090 0.044
Mg 0.912 0.316 0.326
Mg 0.001 0.402 0.858
Mg 0.611 0.069 0.051
Zn 0.256 0.702 0.189
Zn 0.418 0.305 0.325
Zn 0.061 0.932 0.476
Sn 0.798 0.670 0.134
Sn 0.590 0.887 0.459
Sn 0.476 0.414 0.857
Sn 0.221 0.587 0.662
Sn 0.701 0.577 0.671
F 0.966 0.575 0.745
F 0.507 0.018 0.591
F 0.326 0.404 0.467
F 0.193 0.455 0.896
F 0.359 0.078 0.060
F 0.786 0.713 0.577
F 0.718 0.915 0.942
F 0.562 0.766 0.765
F 0.081 0.267 0.743
F 0.003 0.210 0.184
F 0.747 0.501 0.914
F 0.029 0.284 0.983
F 0.175 0.900 0.126
F 0.328 0.595 0.050
F 0.202 0.969 0.917
F 0.522 0.697 0.187
F 0.162 0.313 0.320
F 0.532 0.263 0.973
F 0.501 0.099 0.386
F 0.853 0.079 0.055
F 0.986 0.714 0.211
F 0.820 0.427 0.461
F 0.665 0.901 0.162
F 0.338 0.505 0.256
F 0.991 0.124 0.392
F 0.185 0.805 0.334
F 0.512 0.203 0.182
F 0.291 0.951 0.481
F 0.459 0.673 0.601
F 0.828 0.520 0.258
F 0.544 0.237 0.757
F 0.668 0.313 0.323
F 0.826 0.936 0.450
F 0.110 0.778 0.754
F 0.948 0.052 0.607
F 0.128 0.723 0.542
K has 6 to 11 F at 2.47–3.16 Å (uncounted ones from 3.02); Mg has 5 or 6 F at 1.85–2.18 Å; Zn has 6 F at 1.94–2.15 Å; Sn has 3 or 4 F at 2.00–2.22 Å.
Volume 15.46 Å³/atom. Energy +25.0 meV/atom.

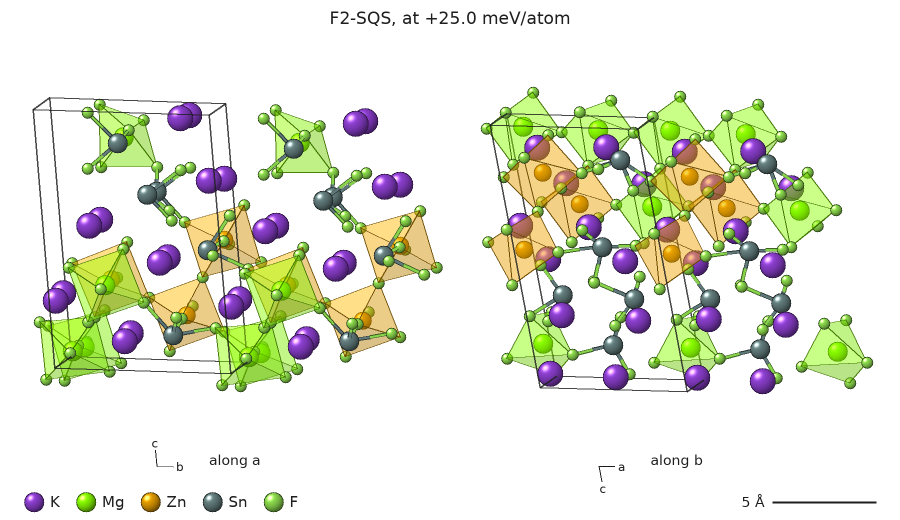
F2-SQS, at +25.0 meV/atom, seen along a (left) and along b (right), with its conventional cell outlined. Polyhedra are drawn round Mg and Zn, and the bonds of K are left out.

## Framework F3

Framework F3 was taken from state S14. In its cell of 60 atoms, Mg, Zn and Sn share sites, which gives 27720 arrangements. With the shared sites taken as alike it has space group P1, and 1 symmetry operations map the cell on itself. 639 distinct ones were relaxed. A lattice cluster expansion proposed most of them, by importance sampling, but every energy is the potential's own. In 180 the atoms left the framework as they relaxed.

At 300 K, kT = 0.02585 eV. For F3, the 10 largest terms g exp(−ΔE/kT), with ΔE in eV for the cell of 60 atoms above its lowest ordering, and g the number of arrangements that an ordering stands for:
1 × exp(−0.0000/0.02585) = 1
1 × exp(−0.0198/0.02585) = 0.4649
1 × exp(−0.0244/0.02585) = 0.3897
1 × exp(−0.0253/0.02585) = 0.3755
1 × exp(−0.0276/0.02585) = 0.3438
1 × exp(−0.0400/0.02585) = 0.2132
1 × exp(−0.0418/0.02585) = 0.1988
1 × exp(−0.0448/0.02585) = 0.177
1 × exp(−0.0499/0.02585) = 0.145
1 × exp(−0.0583/0.02585) = 0.105
The other 629 orderings add 0.5141.
Z = 3.927, so F = −kT ln Z = -0.0354 eV for the cell, or -0.59 meV/atom. The mean ΔE is 0.0311 eV, so S = ln Z + ⟨ΔE⟩/kT = 1.368 + 1.204 = 2.572 k for the cell, against ln 27720 = 10.230 k for a random arrangement.

At 900 K, kT = 0.07756 eV. For F3, the 10 largest terms g exp(−ΔE/kT), with ΔE in eV for the cell of 60 atoms above its lowest ordering, and g the number of arrangements that an ordering stands for:
1 × exp(−0.0000/0.07756) = 1
1 × exp(−0.0198/0.07756) = 0.7747
1 × exp(−0.0244/0.07756) = 0.7304
1 × exp(−0.0253/0.07756) = 0.7215
1 × exp(−0.0276/0.07756) = 0.7006
1 × exp(−0.0400/0.07756) = 0.5974
1 × exp(−0.0418/0.07756) = 0.5837
1 × exp(−0.0448/0.07756) = 0.5615
1 × exp(−0.0499/0.07756) = 0.5254
2.287 × exp(−0.1147/0.07756) = 0.5214
The other 629 orderings add 6.305.
Z = 13.02, so F = −kT ln Z = -0.1991 eV for the cell, or -3.32 meV/atom. The mean ΔE is 0.0687 eV, so S = ln Z + ⟨ΔE⟩/kT = 2.567 + 0.885 = 3.452 k for the cell, against ln 27720 = 10.230 k for a random arrangement.

For F3 against temperature: the mean energy and the free energy of the arrangements (meV/atom above the lowest state, without vibrations), their entropy and heat capacity (k per atom), the lowest ordering's share, and the Warren–Cowley parameters of nearest shared sites (Mg-Zn, Mg-Sn, Zn-Sn), which are negative where unlike neighbours are commoner than by chance. Where the atoms' sizes differ much, that shell can miss the longer bonds, and since the parameters are normalised by the overall composition they can then pass their usual bounds. An ordering's symmetry copies count as arrangements here. A random arrangement's entropy is 0.171 k per atom.
100 K: E +1.0, F +0.8, S 0.015, C 0.028, lowest 78%, α 1.00 1.00 1.00
200 K: E +1.2, F +0.6, S 0.034, C 0.024, lowest 41%, α 1.00 1.00 1.00
300 K: E +1.4, F +0.3, S 0.043, C 0.021, lowest 25%, α 1.00 1.00 1.00
450 K: E +1.6, F -0.3, S 0.050, C 0.015, lowest 16%, α 1.00 1.00 1.00; 2.2% rests on samples worth 1 independent ones
600 K: E +1.8, F -1.0, S 0.054, C 0.011, lowest 11%, α 1.00 1.00 1.00; 3.4% rests on samples worth 1 independent ones
750 K: E +1.9, F -1.7, S 0.056, C 0.009, lowest 9.1%, α 1.00 1.00 1.00; 4.4% rests on samples worth 2 independent ones
900 K: E +2.0, F -2.5, S 0.058, C 0.008, lowest 7.7%, α 1.00 1.00 1.00; 5.3% rests on samples worth 2 independent ones
1050 K: E +2.1, F -3.2, S 0.059, C 0.009, lowest 6.7%, α 1.00 1.00 1.00; 6.2% rests on samples worth 2 independent ones
1200 K: E +2.2, F -4.0, S 0.060, C 0.011, lowest 6.0%, α 1.00 1.00 1.00; 7.1% rests on samples worth 2 independent ones
1500 K: E +2.6, F -5.6, S 0.063, C 0.015, lowest 5.1%, α 1.00 1.00 1.00; 9.4% rests on samples worth 4 independent ones
1800 K: E +3.0, F -7.2, S 0.066, C 0.020, lowest 4.4%, α 1.00 1.00 1.00; 12% rests on samples worth 6 independent ones

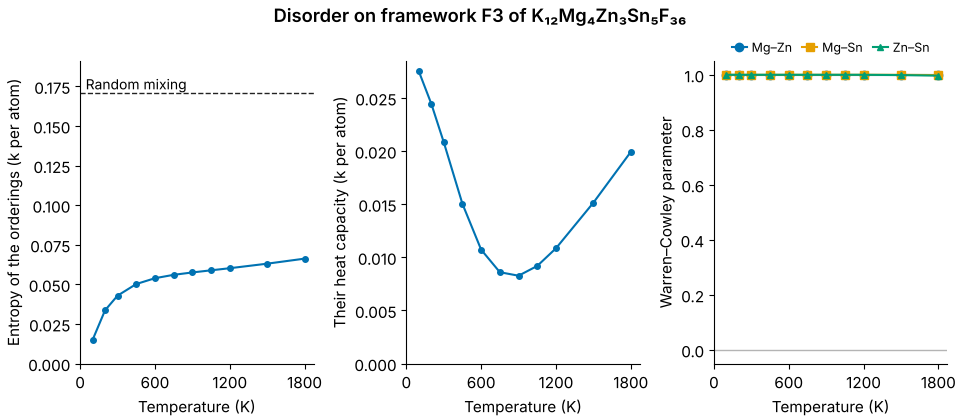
The orderings of framework F3 in equilibrium, without vibrations. Their entropy is 0.043 k per atom at 300 K and 0.058 at 900 K, against 0.171 for random mixing. A negative Warren–Cowley parameter means that unlike neighbours are commoner than by chance.

The lowest ordering of F3:
P1; a 8.040, b 8.096, c 15.052, α 75.7, β 77.2, γ 90.0
K 0.475 0.973 0.051
K 0.921 0.450 0.047
K 0.479 0.463 0.051
K 0.832 0.328 0.337
K 0.703 0.196 0.614
K 0.233 0.706 0.615
K 0.718 0.717 0.602
K 0.934 0.994 0.046
K 0.337 0.336 0.334
K 0.834 0.844 0.336
K 0.335 0.838 0.335
K 0.233 0.206 0.606
Mg 0.642 0.150 0.196
Mg 0.647 0.653 0.195
Mg 0.146 0.152 0.194
Mg 0.526 0.023 0.472
Zn 0.027 0.024 0.476
Zn 0.529 0.524 0.472
Zn 0.025 0.522 0.475
Sn 0.359 0.862 0.829
Sn 0.146 0.663 0.166
Sn 0.781 0.784 0.849
Sn 0.287 0.313 0.893
Sn 0.898 0.373 0.781
F 0.687 0.204 0.060
F 0.562 0.585 0.333
F 0.242 0.998 0.930
F 0.079 0.082 0.334
F 0.144 0.914 0.194
F 0.644 0.402 0.194
F 0.644 0.900 0.199
F 0.145 0.386 0.200
F 0.899 0.156 0.188
F 0.391 0.149 0.198
F 0.873 0.638 0.219
F 0.411 0.659 0.183
F 0.972 0.977 0.613
F 0.736 0.725 0.059
F 0.955 0.632 0.754
F 0.225 0.219 0.049
F 0.232 0.539 0.935
F 0.494 0.465 0.607
F 0.748 0.532 0.915
F 0.545 0.053 0.788
F 0.157 0.365 0.741
F 0.505 0.779 0.932
F 0.024 0.285 0.917
F 0.620 0.728 0.771
F 0.591 0.091 0.333
F 0.938 0.444 0.622
F 0.114 0.601 0.313
F 0.462 0.959 0.609
F 0.528 0.270 0.470
F 0.028 0.768 0.475
F 0.031 0.283 0.466
F 0.528 0.780 0.467
F 0.282 0.026 0.467
F 0.774 0.023 0.473
F 0.268 0.520 0.480
F 0.790 0.533 0.458
K has 8 to 12 F at 2.52–3.14 Å (uncounted ones from 3.18); Mg has 6 F at 1.92–2.07 Å; Zn has 6 F at 1.93–2.31 Å; Sn has 3 to 5 F at 2.03–2.43 Å (uncounted ones from 2.44).
Volume 15.40 Å³/atom. Energy +0.9 meV/atom.

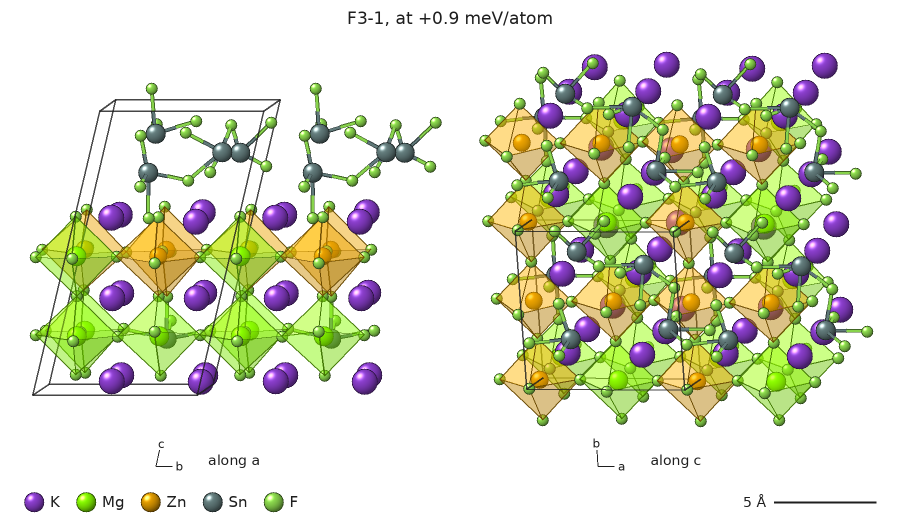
F3-1, at +0.9 meV/atom, seen along a (left) and along c (right), with its conventional cell outlined. Polyhedra are drawn round Mg and Zn, and the bonds of K are left out.

The special quasirandom structure of F3, relaxed:
P1; a 8.103, b 8.108, c 15.539, α 80.5, β 75.5, γ 89.9
K 0.438 0.947 0.051
K 0.001 0.429 0.025
K 0.442 0.415 0.036
K 0.802 0.314 0.340
K 0.693 0.165 0.660
K 0.201 0.792 0.647
K 0.719 0.724 0.650
K 0.983 0.973 0.021
K 0.346 0.338 0.325
K 0.814 0.836 0.305
K 0.337 0.894 0.319
K 0.168 0.238 0.612
Mg 0.668 0.661 0.153
Mg 0.505 0.044 0.497
Mg 0.128 0.637 0.194
Mg 0.731 0.724 0.894
Zn 0.137 0.145 0.185
Zn 0.011 0.049 0.470
Zn 0.939 0.456 0.807
Sn 0.654 0.175 0.180
Sn 0.523 0.557 0.490
Sn 0.022 0.565 0.465
Sn 0.331 0.781 0.856
Sn 0.314 0.294 0.810
F 0.700 0.160 0.047
F 0.620 0.553 0.276
F 0.149 0.717 0.972
F 0.075 0.126 0.321
F 0.155 0.875 0.197
F 0.691 0.452 0.107
F 0.621 0.889 0.181
F 0.115 0.405 0.177
F 0.911 0.096 0.170
F 0.380 0.158 0.180
F 0.920 0.683 0.153
F 0.381 0.635 0.158
F 0.957 0.978 0.604
F 0.738 0.768 0.011
F 0.964 0.697 0.821
F 0.209 0.181 0.052
F 0.313 0.456 0.895
F 0.560 0.461 0.614
F 0.725 0.483 0.895
F 0.312 0.011 0.901
F 0.190 0.480 0.741
F 0.480 0.716 0.944
F 0.049 0.264 0.874
F 0.670 0.860 0.795
F 0.583 0.031 0.370
F 0.873 0.402 0.707
F 0.265 0.598 0.392
F 0.416 0.052 0.626
F 0.473 0.294 0.474
F 0.006 0.833 0.427
F 0.061 0.296 0.460
F 0.516 0.798 0.542
F 0.261 0.017 0.478
F 0.756 0.090 0.491
F 0.269 0.546 0.555
F 0.008 0.574 0.326
K has 5 to 9 F at 2.48–3.13 Å (uncounted ones from 3.06); Mg has 5 or 6 F at 1.91–2.16 Å; Zn has 5 or 6 F at 1.88–2.23 Å; Sn has 3 to 5 F at 2.00–2.33 Å.
Volume 16.23 Å³/atom. Energy +67.8 meV/atom.

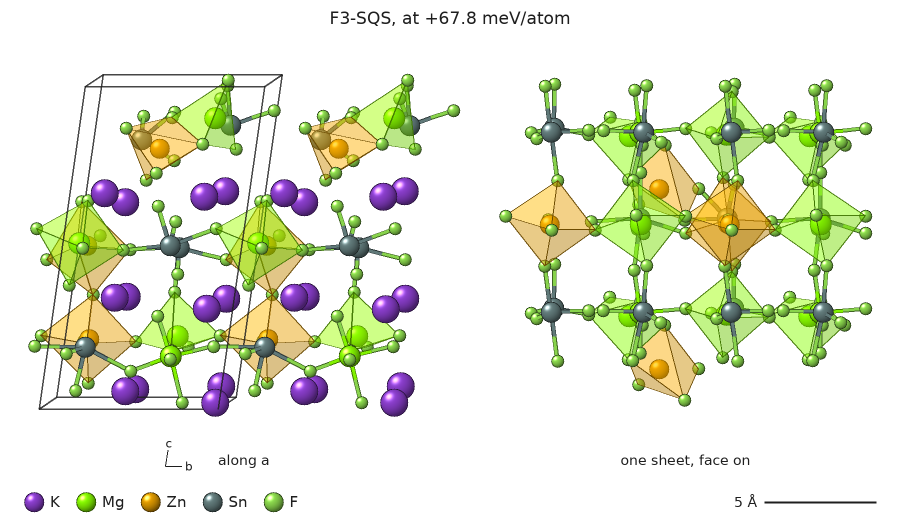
F3-SQS, at +67.8 meV/atom, seen along a (left) and as one sheet, face on (right), with its conventional cell outlined. Polyhedra are drawn round Mg and Zn where four to nine neighbours enclose it, and the bonds of K are left out.

## Competing phases

228 phases of these elements were relaxed in the same potential. They are known or predicted structures, some with an element swapped. The lowest mixture of them with the composition K12Mg4Zn3Sn5F36, by shares of the atoms, with formation energies in eV per atom:
0.3333 of KMgF3 (Pm-3m), -3.5881
0.4167 of KSnF3 (P-1), -2.6610
0.2500 of KZnF3 (Pm-3m), -2.8461
The mixture's formation energy is -3.0163 and that of the lowest state of K12Mg4Zn3Sn5F36 is -2.9726 eV per atom, so the crystal lies 43.8 meV/atom above the mixture at 0 K, without zero-point energy. At 0 K in this potential, K12Mg4Zn3Sn5F36 is unstable against decomposition into KMgF3, KSnF3 and KZnF3. A competing phase that the list lacks would raise that height.

Other phases, with the space group that each started in, its formation energy in eV per atom and its height in meV per atom above that mixture's plane, which isn't unique, as the mixture has fewer phases than elements:
K4Zn3F10 (I4/mmm) -2.859, 0
Sn (Fd-3m) 0.000, 0
K3Zn2F7 (I4/mmm) -2.864, 0
K2ZnF4 (I4/mmm) -2.874, +2
K4Mg3F10 (I4/mmm) -3.511, +2
K3Mg2F7 (I4/mmm) -3.479, +3
K2MgF4 (I4/mmm) -3.401, +5
K2SnF6 (P-3m1) -2.945, +12
KSnF3 (Pnma) -2.648, +13
K2SnF6 (P42/mnm) -2.932, +24
K4ZnF6 (R-3c) -2.874, +30
K2SnF6 (P63mc) -2.925, +32
KSn2F5 (P1) -2.554, +34
KF (Fm-3m) -2.916, +36
K2SnF6 (P-31m) -2.920, +36
Sn (I41/amd) 0.037, +36
K4MgF6 (R-3c) -3.195, +46
K3SnF7 (P4/mbm) -2.909, +47
Sn (Pm-3n) 0.063, +63
K2SnF4 (Fdd2) -2.669, +75
K3ZnF5 (I4/mcm) -2.817, +76
K2Zn3F8 (C2/m) -2.747, +83
Sn (I4/mmm) 0.085, +86
KF (Pm-3m) -2.851, +101
K2Mg3F8 (C2/m) -3.582, +104
KZn2F5 (Cmcm) -2.703, +117
SnF2 (C2/c) -2.340, +127
SnF2 (P212121) -2.338, +129
SnF2 (P41212) -2.337, +129
KSnF5 (P-1) -2.822, +136
KSnF5 (C2/c) -2.817, +140
ZnF2 (P42/mnm) -2.630, +145
ZnF2 (Pbcn) -2.628, +148
MgZn2F6 (P42/mnm) -3.040, +148
MgF2 (P42/mnm) -3.864, +148
MgF2 (Pnnm) -3.864, +148
Sn7F16 (C2/c) -2.426, +148
ZnSnF4 (P-1) -2.468, +153
MgZnF4 (Pnc2) -3.240, +154
MgF2 (Pbcn) -3.856, +156
ZnSn2F6 (P21/c) -2.413, +157
MgSn2F6 (P21/c) -2.821, +161
Sn5F12 (P21/c) -2.447, +165
MgSnF4 (P-1) -3.072, +167
Sn3F8 (P21/c) -2.513, +178
Zn2SnF6 (P-31m) -2.489, +184
MgSnF4 (C2) -3.056, +184
MgSn2F6 (P-1) -2.784, +197
Mg2SnF6 (P-31m) -3.294, +203
MgF2 (Pa-3) -3.802, +210
MgSnF6 (R-3) -3.142, +213
K4Sn23 (Pm-3n) -0.109, +218
MgSnF6 (Fm-3m) -3.132, +222
ZnSnF6 (R-3) -2.665, +226
K3Sn17 (Fd-3m) -0.104, +227
K4Zn2Sn21 (Ama2) -0.168, +227
SnF3 (C2/c) -2.539, +236
SnF3 (P42/mcm) -2.524, +251
SnF3 (Fm-3m) -2.507, +268
KSn5 (P-421m) -0.093, +274
K6Sn25 (P4332) -0.152, +275
SnF3 (P-1) -2.496, +279
K4MgF5 (I4/m) -2.908, +287
K3Zn4F12 (Im-3m) -2.578, +302
SnF4 (I4/mmm) -2.552, +408
KSn3 (P63/mmc) -0.129, +422
K4Sn9 (P21/c) -0.220, +458
SnF4 (Cc) -2.486, +474
K6SnF12 (R-3) -2.559, +474
K6Zn3F14 (P3) -2.471, +477
K3ZnF6 (I4/m) -2.490, +484
K3Zn5F15 (P4/mbm) -2.417, +485
K3ZnF6 (P21/c) -2.484, +490
K4Mg2Sn21 (Ama2) -0.174, +496
K4Zn3F12 (I41/amd) -2.442, +506
KSn2 (C2/m) -0.223, +511
KSn2 (C2/m) -0.221, +514
KSn2 (P63/mmc) -0.208, +527
K2Zn3Sn5 (Ibam) -0.157, +561
K3SnF9 (C2/c) -2.480, +591
K2ZnF5 (Pnma) -2.376, +604
K2ZnF5 (P4/mmm) -2.370, +610
K2ZnSn3 (Cm) -0.232, +657
KZn2F6 (P-31m) -2.250, +667
KZn2Sn2 (I4/mmm) -0.142, +669
K2SnF8 (C2/m) -2.385, +707
K3Zn2F9 (P-3m1) -2.252, +731
KSn (I41/acd) -0.329, +774
KZnF4 (C2/c) -2.164, +825
K2F3 (Imma) -2.252, +850
Zn11Sn (I41/amd) 0.054, +903
KZn3F9 (P6/mmm) -2.040, +905
Zn12Sn (I4/mmm) 0.060, +914
Zn (P63/mmc) 0.000, +925
Zn (R-3m) 0.007, +932
Zn (Fm-3m) 0.026, +952
KZn13 (Fm-3c) -0.062, +955
K6ZnF12 (R-3) -2.127, +955
K3Mg2Sn9 (Immm) -0.174, +960
KZn11 (I41/amd) -0.036, +996
K2ZnF6 (Fm-3m) -1.980, +1080
K3Zn16 (P4/nnc) -0.023, +1104
K2ZnSn (Cmcm) -0.207, +1127
MgZn13 (Fm-3c) 0.025, +1215
MgZn12 (I4/mmm) 0.012, +1223
K3Zn11 (Immm) 0.047, +1247
KZn3 (R-3m) 0.014, +1259
Mg2Zn17 (R-3m) 0.007, +1323
MgZn8 (I4/mmm) 0.004, +1342
KF2 (C2) -1.854, +1348
KF2 (I4/mmm) -1.841, +1361
K9Sn4 (P63/mmc) -0.135, +1392
K9Sn4 (Cmcm) -0.135, +1392
K6ZnSn2 (C2/m) -0.150, +1422
K7Sn3 (P21/m) -0.120, +1423
KF2 (P42/mnm) -1.764, +1438
Mg2Zn11 (Pm-3) -0.056, +1441
K2Zn3 (P-3m1) 0.022, +1459
K5Sn2 (R-3m) -0.114, +1461
K13Sn5 (P-3m1) -0.123, +1470
MgZn5 (P-62m) -0.019, +1525
MgZn5 (C2/m) -0.018, +1525
MgZn5 (Pnma) -0.005, +1539
MgZn5 (P6/mmm) 0.004, +1548
K3Sn (Fm-3m) -0.063, +1590
K2Mg3Sn5 (Ibam) -0.225, +1607
K15Sn4 (I-43d) -0.092, +1648
K7Sn2 (Cmmm) -0.059, +1655
Mg3Zn11 (Immm) -0.030, +1691
Mg2Zn7 (R-3m) -0.044, +1706
MgZnSn (F-43m) -0.121, +1733
MgZnSn (P63mc) -0.104, +1750
MgZn3 (C2/m) -0.065, +1788
MgZn3 (P63/mmc) -0.053, +1800
K13Sn2 (P-1) -0.032, +1879
KF3 (Pnma) -1.406, +1920
Mg2Zn5 (Ibam) -0.055, +1930
KF3 (P212121) -1.395, +1931
KF3 (P212121) -1.394, +1932
KF3 (P212121) -1.387, +1939
KMg2Sn2 (I4/mmm) -0.281, +2014
MgZn2 (P63/mmc) -0.120, +2042
KMgSn (P4/nmm) -0.231, +2049
K2MgSn (Cmcm) -0.210, +2052
MgZn2 (Fd-3m) -0.109, +2053
K2MgSn (P63/mmc) -0.197, +2065
MgZn2 (Imma) -0.077, +2085
Mg4Zn7 (C2/m) -0.114, +2160
K (Fm-3m) 0.000, +2205
K (P63/mmc) 0.001, +2206
K (R-3m) 0.001, +2206
K (Im-3m) 0.003, +2208
KMg4Sn3 (P4/mmm) -0.273, +2320
Mg2Zn3 (Cmce) -0.066, +2343
KMg3Sn2 (C2/m) -0.248, +2437
K2Mg5Sn3 (I4/mmm) -0.265, +2494
Mg21Zn25 (R-3c) -0.102, +2518
K3Mg18Sn11 (P63/m) -0.283, +2531
Mg5Zn6 (Cmmm) -0.080, +2532
Mg6Zn7 (R-3m) -0.083, +2555
KF5 (I41/amd) -0.884, +2567
K2Mg12Sn7 (P-3) -0.270, +2589
MgZn (Fd-3m) -0.093, +2687
MgZn (Cmcm) -0.087, +2694
MgZn (R-3m) -0.061, +2719
MgZn (P63/mmc) -0.058, +2722
Mg9Sn5 (R-3) -0.238, +2742
Mg9Sn5 (R3) -0.238, +2742
Mg9Sn5 (P63/m) -0.237, +2743
Mg2Sn (Fm-3m) -0.278, +2812
Mg6Zn5 (C2/m) -0.040, +2909
Mg5Zn4 (C2/m) -0.017, +2969
KMg5Sn2 (Immm) -0.188, +2985
Mg4Zn3 (P6/mmm) -0.053, +2993
Mg7Zn5 (C2/m) -0.029, +3061
Mg3Zn2 (P42/mnm) -0.076, +3075
Mg3Zn2 (Immm) -0.044, +3107
Mg5Zn3 (P63/mcm) -0.056, +3189
Mg5Zn3 (I4/mcm) -0.042, +3203
Mg3Sn (Pm-3m) -0.154, +3323
Mg2Zn (I4/mcm) -0.063, +3336
Mg2Zn (Pnma) -0.051, +3348
Mg3Sn (P63/mmc) -0.128, +3349
Mg5ZnSn (P4/mmm) -0.089, +3355
Mg2Zn (I4/mmm) -0.033, +3366
Mg2Zn (Cmcm) -0.028, +3371
Mg8Zn2Sn (C2/m) -0.061, +3479
Mg7Zn3 (C2/m) -0.027, +3495
Mg6ZnSn (P4/mmm) -0.072, +3521
Mg5Zn2 (C2/c) -0.028, +3547
Mg3Zn (Cmcm) -0.045, +3663
Mg3Zn (P63/mmc) -0.022, +3686
F2 (C2/c) 0.000, +3700
F2 (Cmce) 0.001, +3701
Mg3Zn (R32) -0.007, +3701
F2 (C2/m) 0.002, +3702
Mg3Zn (Pm-3m) -0.003, +3705
Mg7Zn2 (P-3m1) 0.006, +3817
Mg4Zn (I4/m) -0.004, +3890
Mg7Sn (I4/mmm) -0.061, +3995
Mg7Sn (P-6m2) -0.051, +4006
Mg5Zn (P-62m) 0.004, +4021
Mg5Zn (Cm) 0.006, +4023
Mg5Zn (Amm2) 0.006, +4023
Mg5Zn (R32) 0.007, +4024
Mg8Sn (I4/mmm) -0.047, +4073
Mg14ZnSn (P-6m2) -0.021, +4093
Mg14ZnSn (Amm2) -0.015, +4099
Mg7Zn (P-6m2) 0.005, +4177
Mg8Zn (I4/mmm) 0.014, +4237
Mg15Sn (P-6m2) -0.024, +4322
Mg15Zn (P-6m2) 0.003, +4407
KMg13 (Fm-3c) 0.054, +4516
Mg (P63/mmc) 0.000, +4636
Mg (P63/mmc) 0.007, +4643
Mg (Im-3m) 0.030, +4665
Mg (I4/mmm) 0.030, +4665

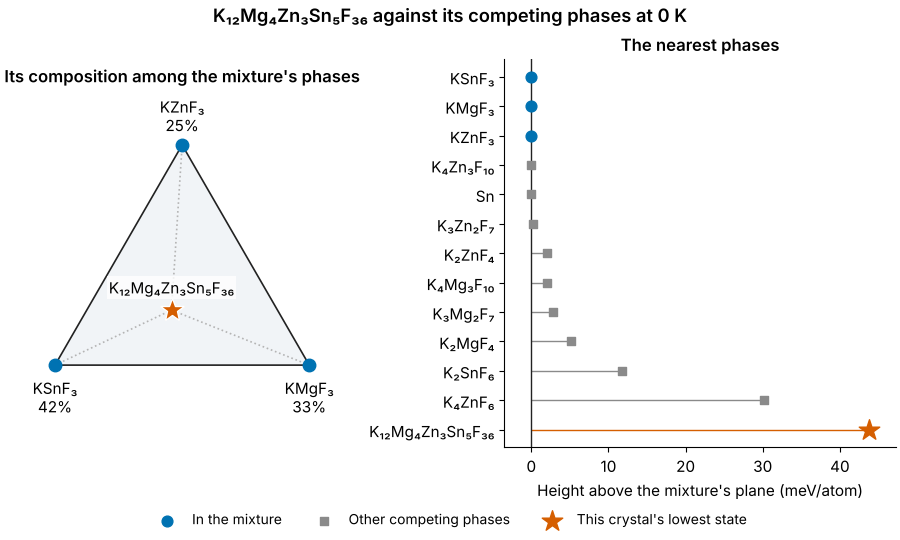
At 0 K the lowest state of K12Mg4Zn3Sn5F36 lies 43.8 meV/atom above the lowest mixture of the competing phases that were tried, which by shares of the atoms is 42% KSnF3, 33% KMgF3 and 25% KZnF3. On the right, the lowest form of each nearby phase is set against a plane through the mixture's energies. With fewer phases than elements that plane isn't unique, so the other phases' heights depend on its choice.

## The polymorphs against temperature

A polymorph is one ordered structure, or one framework with all its orderings, and states of nearly the same structure count as one. Its free energy is its static energy, with the free energy of its own orderings if it has any, plus harmonic vibrations, which for a framework are interpolated between those of up to three orderings. The symmetry copies of a framework's lowest ordering don't count as entropy in it, though some may remain where its symmetry wasn't found. Polymorphs don't mix: at each temperature the crystal takes the one of lowest free energy. The harmonic estimate flatters floppy frameworks, above all when hot, and knows nothing of melting. Orderings are worked out for only a few frameworks at most, so any other polymorph has no entropy of mixing, and its free energy is an upper bound.

The polymorphs in order of free energy at 300 K, with the space group (at a tolerance of its own, so it can differ from the other tables') and the volume in Å³/atom of the lowest state, and the energy in meV per atom above the products: static, and then the free energy at 100, 300, 600 and 900 K:
F1, P1, 15.46: +43.8; +43.0, +41.4, +38.7, +35.8 (orderings of one framework)
F2, P1, 15.21: +44.2; +43.2, +42.0, +39.3, +36.4 (orderings of one framework)
S73, P1, 14.77: +45.5; +43.7, +42.1, +39.2, +36.2
F3, P1, 15.40: +44.6; +44.0, +42.9, +40.5, +38.0 (orderings of one framework)
S60, P1, 15.79: +45.4; +44.5, +43.3, +41.4, +39.4
S57, P1, 14.64: +45.2; +43.9, +43.5, +42.2, +40.9
S155, P1, 14.69: +46.9; +45.0, +43.6, +41.0, +38.2
S189, P1, 14.76: +47.5; +45.6, +44.0, +40.9, +37.8
S37, P1, 15.49: +45.0; +44.5, +44.2, +43.7, +43.1
S177, P1, 14.63: +47.4; +45.6, +44.4, +41.9, +39.4
S158, P1, 14.64: +47.0; +45.4, +44.7, +43.0, +41.2
S133, P1, 15.58: +46.4; +45.7, +44.8, +43.2, +41.7
S152, P1, 14.66: +46.8; +45.4, +44.9, +43.5, +42.0
S317, P1, 14.84: +48.9; +46.8, +44.9, +41.5, +38.0
S103, P1, 14.43: +46.0; +44.8, +45.1, +44.9, +44.5
S156, P1, 14.48: +46.9; +45.4, +45.3, +44.4, +43.3
S388, P1, 14.80: +49.5; +47.5, +45.5, +42.0, +38.4
S356, P1, 14.75: +49.3; +47.4, +45.8, +42.8, +39.5
S573, P1, 14.82: +51.1; +48.9, +46.6, +42.6, +38.5
S748, P1, 15.68: +52.5; +51.4, +50.2, +48.2, +46.1
S2340, P1, 15.08: +65.5; +63.3, +61.6, +58.4, +55.0 (vibrations borrowed from the most alike state)

Would K12Mg4Zn3Sn5F36 split into other compounds? At each temperature in K, its lowest polymorph, that polymorph's free energy in meV per atom above the products', so that it splits where this is positive, and the reaction:
0 (static): S1, +43.8; K12Mg4Zn3Sn5F36 → 4 KMgF3 + 5 KSnF3 + 3 KZnF3
100: F1, +43.0; K12Mg4Zn3Sn5F36 → 5 KSnF3 + 4 KMgF3 + 3 KZnF3
200: F1, +42.2; K12Mg4Zn3Sn5F36 → 5 KSnF3 + 4 KMgF3 + 3 KZnF3
300: F1, +41.4; K12Mg4Zn3Sn5F36 → 5 KSnF3 + 4 KMgF3 + 3 KZnF3
450: F1, +40.1; K12Mg4Zn3Sn5F36 → 5 KSnF3 + 4 KMgF3 + 3 KZnF3
600: F1, +38.7; K12Mg4Zn3Sn5F36 → 5 KSnF3 + 4 KMgF3 + 3 KZnF3
750: F1, +37.2; K12Mg4Zn3Sn5F36 → 5 KSnF3 + 4 KMgF3 + 3 KZnF3
900: F1, +35.8; K12Mg4Zn3Sn5F36 → 5 KSnF3 + 4 KMgF3 + 3 KZnF3

In this potential, at 100, 200, 300, 450, 600, 750 and 900 K K12Mg4Zn3Sn5F36 is unstable, and would split into KMgF3, KSnF3 and KZnF3. The products are the lowest mixture of the competing phases at each temperature, as ordered harmonic solids or ideal gases at 1 bar. There are no liquids, so a temperature at which a gas appears is rough. They form no solid solutions, which flatters a hot crystal. Nothing here says how fast it would split. KSnF3 had over 1% of imaginary modes in a small supercell, which were counted as real, so the products' free energy is rough.

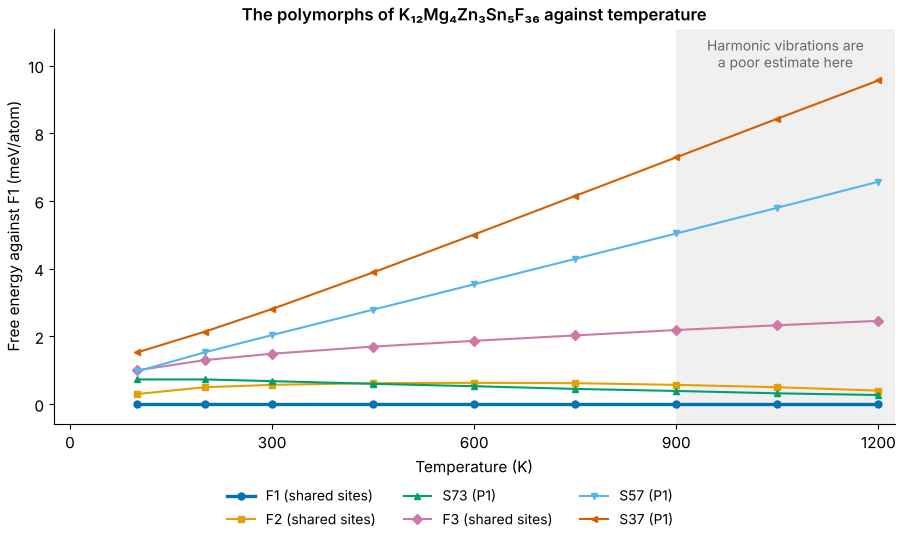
The free energies of the 6 polymorphs that come nearest to the lowest at some temperature up to 900 K, each with harmonic vibrations and any orderings of its own. The lowest is F1 from 100 to 900 K. The next is F2 at 300 K, 0.6 meV/atom higher, and S73 at 900 K, 0.4 meV/atom higher.

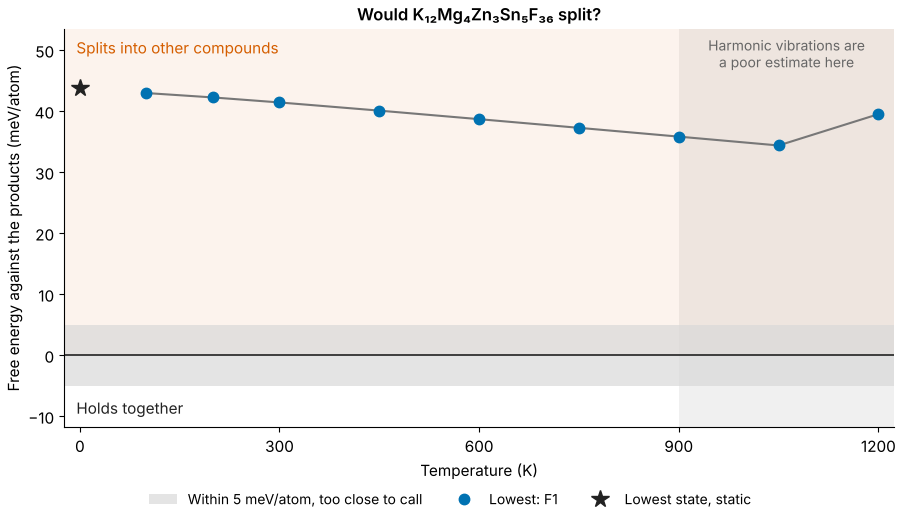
The free energy of the lowest polymorph against the lowest products at each temperature, in the learned potential with harmonic vibrations on both sides. It lies at +41.4 meV/atom at 300 K and +35.8 at 900 K. The products are KMgF3, KSnF3 and KZnF3 at 300 K, and the same at 900 K. By 1200 K they are K2MgF4, K2ZnF4, KMgF3 and SnF2 gas. They form no solid solutions, and nothing is allowed to melt.
